# Growing a film: the amorphous limit and substrates: Fr3Pd5, polymorph S53

Fr3Pd5 is treated as an alloy, with no charges.

Five copies of S1, of 96 atoms each, were melted in the learned potential at 2500 K, which is superheated and no melting point, and held there for 4 ps. Each liquid was relaxed as it stood, and also cooled from 1875 to 500 K at 85.9 K/ps and then relaxed.

To melt it, the crystal was expanded and heated in steps. The slowest element's mean square displacement in each step, as the median of the five, and then in each held liquid over its second half:
```
1200 K  0.47 Å²
1600 K  1.10 Å²
2000 K  2.83 Å²
2500 K  5.14 Å²
in the liquids: 13.0 9.8 10.6 13.6 11.6 Å²
```

Energies in meV/atom at 0 K. Strongest Bragg peak (S1 has 1.00; above 0.5 not counted as a glass).
```
melt  quench   E - E(S1)  V/V(S1)  Bragg peak
   1  at once     +135.0     1.00        0.23
   2  at once     +132.7     0.96        0.19
   3  at once     +162.1     0.90        0.18
   4  at once     +167.0     0.96        0.20
   5  at once     +169.3     0.93        0.24
   1  cooled      +141.8     1.00        0.18
   2  cooled       +96.1     1.04        0.61  crystallised, left out
   3  cooled      +114.4     1.02        0.38
   4  cooled      +134.0     1.11        0.28
   5  cooled      +117.7     1.08        0.39
at once: 5 glasses, lowest +132.7, mean +153.2, standard deviation 17.9
cooled: 4 glasses, lowest +114.4, mean +127.0, standard deviation 13.1
```

The samples are small and were cooled in picoseconds, so a real amorphous film would lie lower, and the limit is an upper bound. The standard deviation is between melts, and leaves out the error of the potential. Only lattices were compared, with nothing calculated of the interface or of reactions at it. Matches in large cells often arise by chance.

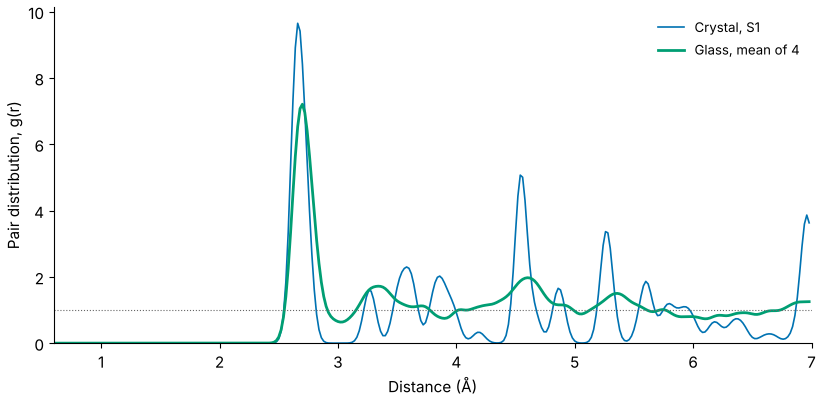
The pair distribution of all atoms in S1 and in the cooled glasses, broadened by 0.05 Å.

Each close polymorph's matches follow. Planes are indexed in the conventional cell on the first line, and a positive strain stretches the film.

```
S53: P1, a b c 5.221 9.538 11.535, angles 94.8 97.5 90.1, from DFT
substrate  face        film plane  cells, film:substrate  area (Å²)  film's strains (%)
Al2O3      (0 1 -1 2)  (0 0 1)                       1:2       48.6  -0.40 -2.00
LaAlO3     (0 0 0 1)   (0 0 1)                       1:2       49.6  +2.49 -2.83
AlN        (0 0 0 1)   (0 0 1)                       1:6       50.0  +2.89 -2.45
substrates that match: 3 of 29
```

```
S6: P2_1/m, a b c 9.891 4.541 13.101, angles 90.0 110.6 90.0, from DFT
substrate  face        film plane  cells, film:substrate  area (Å²)  film's strains (%)
CdTe       (1 1 0)     (1 0 0)                       1:2       60.2  +1.57 -0.42
KCl        (0 0 1)     (1 0 0)                       1:3       58.2  +0.88 -2.99
KBr        (0 0 1)     (1 0 1)                       1:4       85.5  +1.78 -2.67
MgF2       (1 1 0)     (1 0 0)                       2:6      118.1  +0.07 -0.80
LiF        (0 0 1)     (1 0 0)                      2:15      118.6  +1.82 -2.09
MgO        (1 1 1)     (1 0 0)                      2:15      113.8  -2.16 -2.22
substrates that match: 8 of 29, the first 6 shown
```

```
S57: P1, a b c 5.229 9.467 11.535, angles 93.8 97.5 90.3, from DFT
substrate  face        film plane  cells, film:substrate  area (Å²)  film's strains (%)
Al2O3      (0 1 -1 2)  (0 0 1)                       1:2       48.6  +0.37 -2.16
SiC        (0 0 0 1)   (0 0 1)                       1:6       49.1  +1.85 -2.60
LaAlO3     (0 0 0 1)   (0 0 1)                       1:2       49.6  +2.36 -2.11
AlN        (0 0 0 1)   (0 0 1)                       1:6       50.0  +2.76 -1.73
MgO        (1 1 1)     (0 0 1)                      2:13       98.7  +2.09 -2.37
substrates that match: 5 of 29
```

```
S128: P2_1/m, a b c 9.348 4.539 13.135, angles 90.0 90.2 90.0, from DFT
substrate  face        film plane  cells, film:substrate  area (Å²)  film's strains (%)
CdTe       (0 0 1)     (0 0 1)                       1:2       42.6  +1.62 -1.32
MgF2       (0 0 1)     (0 0 1)                       1:2       42.2  +1.23 -1.69
KBr        (0 0 1)     (0 0 1)                       1:2       42.7  +1.83 -1.11
TiO2       (0 0 1)     (0 0 1)                       1:2       42.0  +0.96 -1.96
KCl        (0 0 1)     (1 0 0)                       1:3       58.2  +0.62 -2.94
InP        (0 0 1)     (0 0 1)                       2:5       86.6  +2.52 -0.44
substrates that match: 9 of 29, the first 6 shown
```

```
S116: P-1, a b c 4.542 10.814 12.866, angles 66.5 80.4 78.6, from DFT
substrate  face        film plane  cells, film:substrate  area (Å²)  film's strains (%)
CdTe       (1 1 0)     (0 1 1)                       1:2       60.2  +1.56 -0.37
MgF2       (1 1 0)     (0 1 1)                       2:6      118.1  +0.07 -0.76
LiF        (0 0 1)     (0 1 1)                      2:15      118.6  +1.86 -2.10
MgO        (1 1 1)     (0 1 1)                      2:15      113.8  -2.09 -2.26
LiNbO3     (0 0 0 1)   (0 1 1)                       2:5      113.3  -2.33 -2.49
TiO2       (1 1 0)     (0 1 1)                       2:6      114.8  -1.02 -2.54
substrates that match: 8 of 29, the first 6 shown
```

```
S13: P2_1/m, a b c 9.988 4.549 13.069, angles 90.0 110.7 90.0, from DFT
substrate  face        film plane  cells, film:substrate  area (Å²)  film's strains (%)
CdTe       (1 1 0)     (1 0 0)                       1:2       60.2  +1.40 -0.17
TiO2       (0 0 1)     (1 0 -1)                      1:3       63.0  +2.94 +0.74
KBr        (0 0 1)     (1 0 1)                       1:4       85.5  +1.61 -2.92
LiNbO3     (0 0 0 1)   (0 0 1)                       2:4       90.6  +2.43 -2.62
MgO        (1 1 1)     (0 0 1)                      2:12       91.1  +2.68 -2.39
MgF2       (1 1 0)     (1 0 0)                       2:6      118.1  -0.09 -0.55
substrates that match: 7 of 29, the first 6 shown
```

```
S10: P1, a b c 5.240 9.434 11.525, angles 94.4 97.6 90.2, from DFT
substrate  face        film plane  cells, film:substrate  area (Å²)  film's strains (%)
SiC        (0 0 0 1)   (0 0 1)                       1:6       49.1  +1.62 -2.26
Al2O3      (0 1 -1 2)  (0 0 1)                       1:2       48.6  +0.70 -2.35
LaAlO3     (0 0 0 1)   (0 0 1)                       1:2       49.6  +2.13 -1.76
AlN        (0 0 0 1)   (0 0 1)                       1:6       50.0  +2.53 -1.39
MgO        (1 1 1)     (0 0 1)                      2:13       98.7  +1.86 -2.03
Ge         (1 1 1)     (0 0 1)                       2:7       96.9  +0.95 -2.91
substrates that match: 7 of 29, the first 6 shown
```

```
S14: Cm, a b c 28.148 4.556 20.818, angles 90.0 117.9 90.0, from DFT
substrates that match: 0 of 29
```

```
S20: P-1, a b c 4.546 9.905 13.085, angles 94.7 90.1 102.9, from DFT
substrate  face        film plane  cells, film:substrate  area (Å²)  film's strains (%)
CdTe       (1 1 0)     (0 1 0)                       1:2       60.2  +1.47 -0.30
Cu         (1 1 1)     (0 0 1)                      2:16       87.8  +2.44 -2.33
TiO2       (0 0 1)     (0 1 -2)                      1:5      105.0  +2.34 +0.76
MgF2       (0 0 1)     (0 1 -2)                      1:5      105.6  +2.61 +1.03
LiF        (0 0 1)     (0 1 0)                      2:15      118.6  +1.95 -2.19
MgO        (1 1 1)     (0 1 0)                      2:15      113.8  -2.02 -2.33
substrates that match: 7 of 29, the first 6 shown
```

```
S3: P1, a b c 4.532 18.484 21.768, angles 79.7 89.9 83.1, from DFT
substrate  face        film plane  cells, film:substrate  area (Å²)  film's strains (%)
KCl        (0 0 1)     (0 1 0)                       1:5       97.0  +1.20 -2.80
substrates that match: 1 of 29
```

```
S12: P1, a b c 4.551 10.947 13.130, angles 97.2 90.0 101.3, from the potential
substrate  face        film plane  cells, film:substrate  area (Å²)  film's strains (%)
CdTe       (1 1 0)     (0 1 0)                       1:2       59.2  +0.50 -1.47
KBr        (0 0 1)     (0 1 -2)                      1:5      106.5  +1.50 -2.67
MgF2       (0 0 1)     (0 1 -2)                      1:5      105.8  +1.15 -3.00
LiF        (0 0 1)     (0 1 0)                      2:15      118.2  +1.42 -2.47
MgO        (1 1 1)     (0 1 0)                      2:15      113.7  -2.41 -2.48
LiNbO3     (0 0 0 1)   (0 1 0)                       2:5      113.2  -2.65 -2.71
substrates that match: 6 of 29
```

Those substrates' conventional cells, in Å, as relaxed in r²SCAN+rVV10:
```
Al2O3    R-3c      4.750 4.750 12.962
LaAlO3   R-3c      5.351 5.351 13.075
AlN      P6_3mc    3.101 3.101 4.969
CdTe     F-43m     6.523 6.523 6.523
KCl      Fm-3m     6.230 6.230 6.230
KBr      Fm-3m     6.537 6.537 6.537
MgF2     P4_2/mnm  4.595 4.595 3.030
LiF      Fm-3m     3.977 3.977 3.977
MgO      Fm-3m     4.187 4.187 4.187
SiC      P6_3mc    3.074 3.074 10.063
TiO2     P4_2/mnm  4.583 4.583 2.951
InP      F-43m     5.887 5.887 5.887
LiNbO3   R3c       5.115 5.115 13.844
Ge       Fd-3m     5.654 5.654 5.654
Cu       Fm-3m     3.561 3.561 3.561
```

Those substrates' conventional cells, in Å, as relaxed in the learned potential:
```
CdTe     F-43m     6.469 6.469 6.469
KBr      Fm-3m     6.528 6.528 6.528
MgF2     P4_2/mnm  4.600 4.600 3.031
LiF      Fm-3m     3.970 3.970 3.970
MgO      Fm-3m     4.185 4.185 4.185
LiNbO3   R3c       5.113 5.113 13.824
```
